# The statistical mechanics of Rb3Cu2SeBr3

The nominal charges in Rb3Cu2SeBr3 are Rb +1, Cu +1, Se -2 and Br -1. This works out the orderings within each of its polymorphs, which polymorph is lowest at each temperature, and whether it would split into other compounds. These energies come from a learned interatomic potential, not from DFT, and are for static structures at zero pressure. Heights are in meV per atom above the lowest state that the search found. A structure is given by its space group, its conventional cell in Å and degrees, and one atom of each site, with its Wyckoff position and fractional coordinates. Wave vectors and meshes refer to the primitive cell that was calculated, which isn't always the one printed. An atom's neighbours are those within 1.2 times the distance of its nearest, with each distance scaled by the two atoms' covalent radii, and any within the sum of those radii.

## Exchanges

The energy in eV to exchange two atoms and relax, from the cheapest to the dearest exchange tried:
In S1, in a cell of 36 atoms: Cu with Rb, 1.10 to 2.96; Se with Br, 1.42 to 3.90.
In S2, in a cell of 36 atoms: Cu with Rb, 1.13 to 2.72; Se with Br, 1.31 to 3.93.
In S3, in a cell of 36 atoms: Cu with Rb, 0.97 to 2.48; Se with Br, 1.61 to 4.06.
In S4, in a cell of 36 atoms: Cu with Rb, 1.23 to 3.13; Se with Br, 0.99 to 3.61.
In S5, in a cell of 36 atoms: Cu with Rb, 1.45 to 3.25; Se with Br, 1.30 to 3.77.
In S6, in a cell of 36 atoms: Cu with Rb, 1.57 to 3.16; Se with Br, 1.03 to 3.72.
In S7, in a cell of 36 atoms: Cu with Rb, 1.10 to 2.96; Se with Br, 0.90 to 3.79.
In S8, in a cell of 36 atoms: Cu with Rb, 1.04 to 3.21; Se with Br, 1.77 to 4.07.
In S9, in a cell of 36 atoms: Cu with Rb, 0.83 to 3.45; Se with Br, 1.65 to 4.00.
In S10, in a cell of 36 atoms: Cu with Rb, 1.08 to 2.47; Se with Br, 1.20 to 3.52.
In S11, in a cell of 36 atoms: Cu with Rb, 1.14 to 3.19; Se with Br, 0.85 to 3.87.
In S12, in a cell of 36 atoms: Cu with Rb, 1.15 to 2.37; Se with Br, 1.56 to 3.75.

## Competing phases

141 phases of these elements were relaxed in the same potential. They are known or predicted structures, some with an element swapped. The lowest mixture of them with the composition Rb3Cu2SeBr3, by shares of the atoms, with formation energies in eV per atom:
0.6667 of RbBr (Fm-3m), -2.0040
0.2778 of Cu3Se2 (P-421m), -0.2229
0.0556 of Cu (Fm-3m), 0.0000
The mixture's formation energy is -1.3979 and that of the lowest state of Rb3Cu2SeBr3 is -1.3776 eV per atom, so the crystal lies 20.3 meV/atom above the mixture at 0 K, without zero-point energy. At 0 K in this potential, Rb3Cu2SeBr3 is unstable against decomposition into RbBr, Cu3Se2 and Cu. A competing phase that the list lacks would raise that height.

Other phases, with the space group that each started in, its formation energy in eV per atom and its height in meV per atom above that mixture's plane, which isn't unique, as the mixture has fewer phases than elements:
RbCu5Se3 (Pmma) -0.450, 0
Cu (P63/mmc) 0.003, +3
Cu (P63/mmc) 0.008, +8
RbCu3Se2 (C2/m) -0.574, +9
Cu9Se5 (P1) -0.189, +10
Cu9Se5 (C2) -0.189, +10
RbCu6Se4 (I4/mmm) -0.408, +11
Cu7Se4 (Pnma) -0.190, +12
Cu2Se (P43212) -0.172, +13
RbCu4Se3 (P4/mmm) -0.493, +13
RbBr (Pm-3m) -1.986, +18
RbCu5Se3 (P4/nbm) -0.430, +20
Rb3Cu8Se6 (C2/m) -0.596, +22
Rb2Cu5Se4 (Cmcm) -0.600, +36
RbCu3Se2 (P-3m1) -0.539, +44
Cu3Se2 (P4mm) -0.174, +48
RbCu2Se2 (I4/mmm) -0.650, +50
Cu13Se8 (F-43m) -0.156, +56
RbCu3Se3 (Pm-3n) -0.501, +78
CuSe (Cmcm) -0.193, +86
Cu27Se20 (R3m) -0.151, +86
CuSe (P63/mmc) -0.189, +90
Rb2CuBr3 (Pnma) -1.513, +94
Cu25Se26 (Pm) -0.183, +101
Cu9Se8 (Cm) -0.134, +129
Cu9Se8 (P1) -0.134, +129
RbCuSe (Cmcm) -0.833, +147
RbCuSe (P63/mmc) -0.831, +149
RbCu4Se4 (I4/m) -0.361, +151
Cu9Se10 (P3m1) -0.142, +151
Rb7SeBr5 (Cmcm) -1.797, +154
CuSe (F-43m) -0.117, +162
RbCu2Se3 (Cmcm) -0.505, +170
RbCuSe (Cmcm) -0.805, +175
RbCuBr2 (Pm) -1.222, +186
RbCu2Br3 (Cmcm) -1.000, +210
RbCu2Br3 (Pnma) -0.999, +210
CuSe2 (Pa-3) -0.154, +218
CuSe2 (Pnnm) -0.149, +222
Rb3CuBr5 (I4/mcm) -1.469, +228
RbCuSe2 (P4/mbm) -0.640, +234
Cu4Se3Br (Pmn21) -0.176, +236
Rb3Cu2Br6 (I4/mmm) -1.293, +244
Cu3Se2Br (Cc) -0.212, +244
Rb6Br5 (C2/m) -1.783, +256
RbCuSe4 (P212121) -0.502, +267
CuSe2 (C2/m) -0.104, +267
Cu2SeBr (I-42d) -0.257, +289
Rb2CuBr4 (P4/mmm) -1.320, +290
Rb2CuBr4 (Cmce) -1.320, +290
RbCuSe3 (P-1) -0.517, +294
Rb2CuBr4 (Pnma) -1.315, +295
Cu3SeBr2 (Imm2) -0.329, +306
Rb2CuBr4 (I4/mmm) -1.300, +309
Rb2CuSe2 (C2/m) -0.862, +314
Rb3CuSe2 (R-3c) -1.054, +322
Rb3Cu2Br7 (Ccce) -1.215, +329
Rb2Se3 (Cmc21) -0.954, +333
CuBr (F-43m) -0.479, +334
CuBr (I-4m2) -0.479, +334
Rb3Cu3Br8 (C2/c) -1.106, +334
Rb2Se3 (Pnma) -0.943, +344
RbSe (P-62m) -1.111, +359
Rb4Br3 (R-3m) -1.692, +366
RbSe (P63/mmc) -1.103, +367
RbSe (Pbam) -1.100, +369
Rb4Cu3Br10 (I4/mmm) -1.147, +370
Rb2Se5 (P212121) -0.695, +383
RbSe (Immm) -1.084, +386
CuBr (I4/m) -0.426, +387
RbSe2 (I-42d) -0.775, +391
RbCuBr3 (I4/mcm) -1.056, +396
RbCuBr3 (C2221) -1.054, +398
RbCuBr3 (C2/m) -1.054, +398
RbCuBr3 (Pbcn) -1.052, +400
Rb2Se5 (C2/m) -0.678, +400
CuSeBr (Fddd) -0.325, +402
Rb3Se5 (P1) -0.836, +405
CuSe2Br (P21/c) -0.273, +412
RbSe3 (P-1) -0.596, +418
CuSe3Br (Pmna) -0.229, +431
Cu13Br15 (Cm) -0.434, +437
RbSe4 (Pbcm) -0.483, +440
RbCu4Br7 (Pmn21) -0.681, +466
RbSe3 (C2) -0.536, +478
Cu3Br4 (P-43m) -0.447, +482
Rb5Se3 (I4/m) -1.207, +491
Rb2CuBr5 (I4mm) -1.115, +497
RbSe6 (C2/c) -0.321, +497
Rb3Se22 (Cm) -0.279, +497
Rb2SeBr4 (I4/mmm) -1.191, +498
RbSe4 (P-1) -0.393, +529
CuSeBr (Pnma) -0.195, +533
Rb2Se (Fm-3m) -1.238, +535
Rb2Se (Pnma) -1.230, +544
Rb2Se (Pnma) -1.230, +544
Se (P3221) 0.000, +557
Se (P3121) 0.000, +557
Rb2Se (P63/mmc) -1.199, +575
Se (P21/c) 0.020, +577
Cu2Br3 (Imm2) -0.394, +581
CuSe6Br2 (P-1) -0.135, +597
Cu2Br3 (R-3c) -0.366, +610
RbBr2 (I4/mmm) -1.244, +633
RbCuBr4 (P21/c) -0.827, +654
Rb2SeBr6 (Fm-3m) -1.013, +662
Rb2SeBr6 (I4/m) -1.013, +662
CuBr2 (C2/m) -0.415, +669
RbCu2Br6 (C2/m) -0.646, +702
RbSeBr3 (P1) -0.837, +726
Rb2CuBr7 (I4/mmm) -0.881, +734
RbSeBr3 (P21/m) -0.828, +736
Se7Br2 (P-1) -0.031, +764
RbBr3 (Pnma) -1.035, +780
Se2Br (Pnma) -0.017, +896
RbCuBr6 (P-1) -0.598, +919
CuBr3 (P-1) -0.240, +979
RbBr4 (P1) -0.793, +984
SeBr (Aea2) -0.083, +1008
SeBr (P21/c) -0.081, +1011
CuSe2Br6 (P-1) -0.190, +1018
RbSe2Br6 (C2/c) -0.417, +1056
CuBr4 (C2/m) -0.194, +1107
RbBr7 (Cmcm) -0.476, +1244
SeBr4 (C2/c) -0.111, +1301
SeBr4 (P31c) -0.101, +1311
SeBr3 (Cm) -0.041, +1318
Br2 (Cmce) 0.000, +1626
Br2 (Fddd) 0.056, +1681
Br2 (Immm) 0.234, +1860
Rb (Fm-3m) 0.000, +2382
Rb (I4/mmm) 0.000, +2382
Rb (Im-3m) 0.001, +2383
Rb (P-1) 0.001, +2383
Br2 (Pm-3m) 0.758, +2383

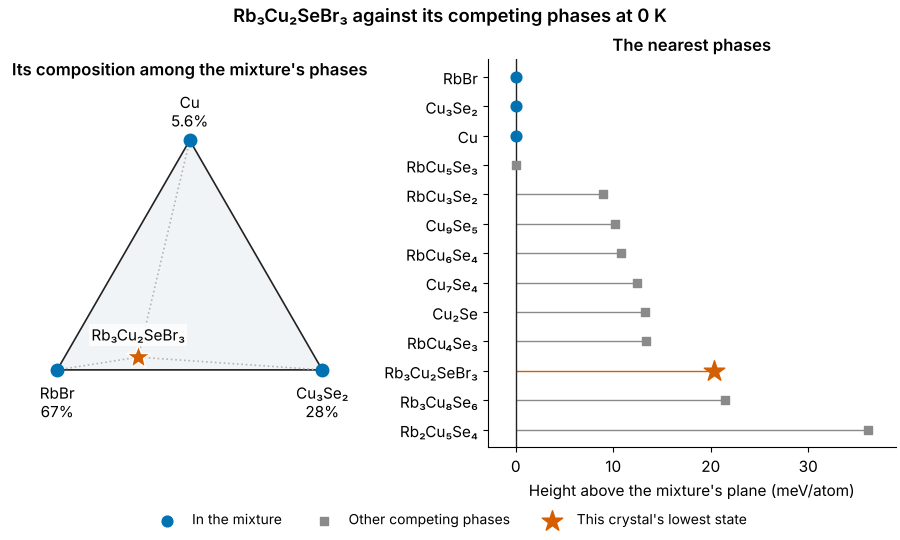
At 0 K the lowest state of Rb3Cu2SeBr3 lies 20.3 meV/atom above the lowest mixture of the competing phases that were tried, which by shares of the atoms is 67% RbBr, 28% Cu3Se2 and 5.6% Cu. On the right, the lowest form of each nearby phase is set against a plane through the mixture's energies. With fewer phases than elements that plane isn't unique, so the other phases' heights depend on its choice.

## The polymorphs against temperature

A polymorph is one ordered structure, or one framework with all its orderings, and states of nearly the same structure count as one. Its free energy is its static energy, with the free energy of its own orderings if it has any, plus harmonic vibrations, which for a framework are interpolated between those of up to three orderings. The symmetry copies of a framework's lowest ordering don't count as entropy in it. Polymorphs don't mix: at each temperature the crystal takes the one of lowest free energy. The harmonic estimate flatters floppy frameworks, above all when hot, and knows nothing of melting. Orderings are worked out for only a few frameworks at most, so any other polymorph has no entropy of mixing, and its free energy is an upper bound.

The polymorphs in order of free energy at 300 K, with the space group (at a tolerance of its own, so it can differ from the other tables') and the volume in Å³/atom of the lowest state, and the energy in meV per atom above the products: static, and then the free energy at 100, 300, 600 and 900 K:
S1, P21, 32.89: +20.3; +19.2, +20.5, +23.5, +26.6
S3, P1, 32.75: +21.8; +20.4, +21.4, +24.0, +26.6
S4, P-1, 31.46: +22.1; +20.4, +21.8, +24.6, +27.4
S5, P1, 32.89: +23.9; +22.6, +23.8, +26.7, +29.6
S7, P1, 32.16: +24.7; +23.2, +24.3, +26.9, +29.5
S6, P-1, 31.39: +24.7; +23.1, +24.6, +27.6, +30.7
S15, P1, 32.39: +27.1; +25.1, +25.1, +26.0, +27.0
S8, P1, 32.42: +26.2; +24.7, +25.4, +27.5, +29.7
S22, P1, 32.51: +28.6; +26.3, +25.6, +25.6, +25.6
S14, P1, 32.66: +27.0; +25.4, +26.0, +27.9, +29.9
S10, Cc, 32.33: +26.4; +25.0, +26.0, +28.6, +31.2
S12, P1, 31.96: +26.6; +25.1, +26.2, +28.8, +31.4
S9, P1, 32.61: +26.4; +25.1, +26.2, +29.0, +31.8
S19, P1, 32.91: +28.1; +26.2, +26.3, +27.5, +28.7
S11, P1, 32.63: +26.5; +25.3, +26.8, +30.1, +33.4
S24, P1, 32.86: +28.8; +27.0, +27.0, +28.2, +29.4
S30, P1, 32.52: +29.7; +27.6, +27.6, +28.4, +29.3
S127, Cm, 27.98: +40.5; +37.3, +36.1, +34.8, +33.6
S141, P1, 31.52: +42.2; +40.5, +41.7, +44.3, +46.9 (vibrations borrowed from the most alike state)
S374, P1, 29.16: +54.8; +52.5, +52.5, +53.3, +54.1 (vibrations borrowed from the most alike state)

Would Rb3Cu2SeBr3 split into other compounds? At each temperature in K, its lowest polymorph, that polymorph's free energy in meV per atom above the products', so that it splits where this is positive, and the reaction:
0 (static): S1, +20.3; 2 Rb3Cu2SeBr3 → 6 RbBr + Cu3Se2 + Cu
100: S1, +19.2; 2 Rb3Cu2SeBr3 → 6 RbBr + Cu3Se2 + Cu
200: S1, +19.5; 5 Rb3Cu2SeBr3 → 15 RbBr + Cu + Cu9Se5
300: S1, +20.5; 5 Rb3Cu2SeBr3 → 15 RbBr + Cu + Cu9Se5
450: S1, +22.0; 5 Rb3Cu2SeBr3 → 15 RbBr + Cu + Cu9Se5
600: S1, +23.5; 5 Rb3Cu2SeBr3 → 15 RbBr + Cu + Cu9Se5
750: S1, +25.1; 5 Rb3Cu2SeBr3 → 15 RbBr + Cu + Cu9Se5
900: S22, +25.6; 5 Rb3Cu2SeBr3 → 15 RbBr + Cu + Cu9Se5

In this potential, at 100 K Rb3Cu2SeBr3 is unstable, and would split into Cu, Cu3Se2 and RbBr; at 200, 300, 450, 600, 750 and 900 K it is unstable, and would split into Cu, Cu9Se5 and RbBr. The products are the lowest mixture of the competing phases at each temperature, as ordered harmonic solids or ideal gases at 1 bar. There are no liquids, so a temperature at which a gas appears is rough. They form no solid solutions, which flatters a hot crystal. Nothing here says how fast it would split. At 300 K, the form of Cu9Se5 that is used had over 1% of imaginary modes in a small supercell, so the products' free energy is rough.

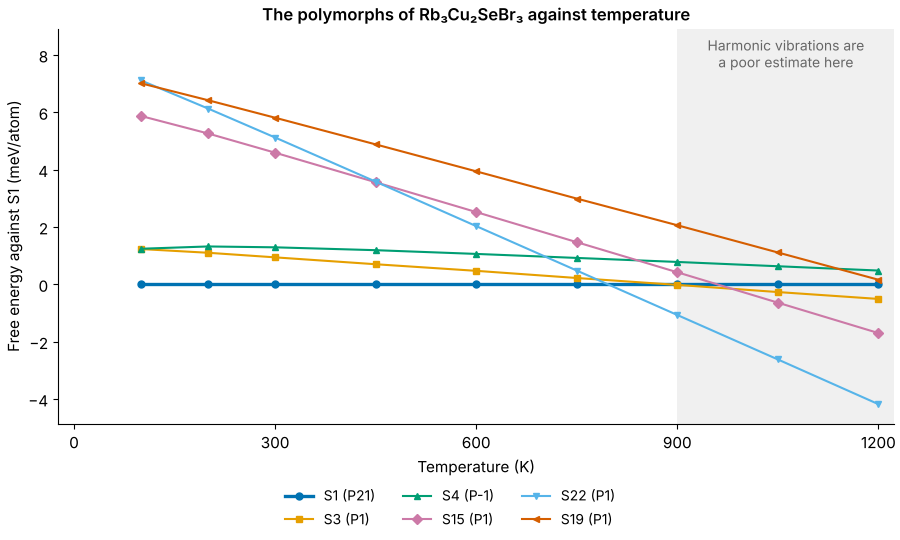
The free energies of the 6 polymorphs that come nearest to the lowest at some temperature up to 900 K, each with harmonic vibrations and any orderings of its own. The lowest is S1 from 100 to 750 K and S22 at 900 K. The next is S3 at 300 K, 0.9 meV/atom higher, and S3 at 900 K, 1.1 meV/atom higher.

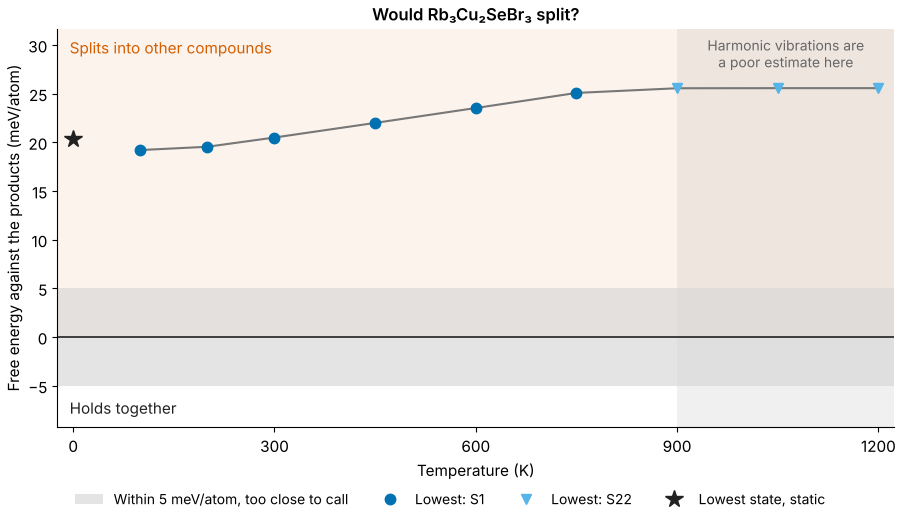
The free energy of the lowest polymorph against the lowest products at each temperature, in the learned potential with harmonic vibrations on both sides. It lies at +20.5 meV/atom at 300 K and +25.6 at 900 K. The products are Cu, Cu9Se5 and RbBr at 300 K, and the same at 900 K. They form no solid solutions, and nothing is allowed to melt.
